# Local structure and the atoms' vibrations: Hf8GaMo4, polymorph F3

Hf8GaMo4 is treated as an alloy, with no charges.

The phonons here are calculated in the learned interatomic potential that was used for the structure search.

Total scattering and X-ray absorption fine structure see distances between atoms, blurred by vibration. Neighbours tend to move together, so the blur is less than their separate motions would give. For two atoms joined by the unit vector d, the mean square relative displacement is σ² = d·U₁·d + d·U₂·d − 2⟨(d·u₁)(d·u₂)⟩, where U is an atom's own mean square displacement and the last term is summed over all the phonons with their phases.

Polymorph F3's values are those of ordering F3-1 (P1, 52 atoms) alone. It stands for 100% of the weight at 300 K, which is its own and that of any other orderings that weren't calculated and are assigned to it. It is periodic, so disorder among the sites isn't included.

## Polymorph F3

The phonons are the learned potential's, from a supercell of 1963 atoms and a mesh of 14×14×6 wave vectors. Distances are those of its static structure, with no thermal expansion.

### Near contacts

Each row is a set of contacts that symmetry makes equal, in the first shell of its two elements. Two elements are listed if their shortest distance is within 1.25 times the larger of their nearest-neighbour distances. A shell ends at the widest gap in their distances that begins within 1.35 times the shortest. σ² is in Å². The last column is the share of the two atoms' separate motion at 300 K that their moving together removes.

| Pair | Length (Å) | In the primitive cell | σ² at 20 K | σ² at 100 K | σ² at 200 K | σ² at 300 K | σ² at 450 K | σ² at 600 K | Correlation |
| --- | --- | --- | --- | --- | --- | --- | --- | --- | --- |
| Ga–Mo | 2.667 | 2 | 0.0019 | 0.0022 | 0.0031 | 0.0043 | 0.0062 | 0.0082 | 54% |
| Hf–Ga | 2.771 | 2 | 0.0018 | 0.0023 | 0.0035 | 0.0050 | 0.0072 | 0.0096 | 63% |
| Hf–Ga | 2.795 | 2 | 0.0019 | 0.0024 | 0.0037 | 0.0052 | 0.0076 | 0.0100 | 62% |
| Hf–Ga | 2.881 | 2 | 0.0021 | 0.0028 | 0.0045 | 0.0064 | 0.0094 | 0.0124 | 49% |
| Hf–Ga | 2.952 | 2 | 0.0023 | 0.0033 | 0.0055 | 0.0079 | 0.0116 | 0.0154 | 41% |
| Mo–Mo | 2.662 | 1 | 0.0018 | 0.0023 | 0.0035 | 0.0049 | 0.0071 | 0.0093 | 49% |
| Mo–Mo | 2.664 | 2 | 0.0018 | 0.0023 | 0.0035 | 0.0049 | 0.0071 | 0.0094 | 52% |
| Mo–Mo | 2.670 | 1 | 0.0018 | 0.0022 | 0.0034 | 0.0048 | 0.0070 | 0.0092 | 50% |
| Mo–Mo | 2.674 | 2 | 0.0019 | 0.0023 | 0.0035 | 0.0049 | 0.0072 | 0.0095 | 51% |
| Hf–Mo | 2.771 | 2 | 0.0020 | 0.0029 | 0.0049 | 0.0071 | 0.0105 | 0.0139 | 69% |
| Hf–Mo | 2.795 | 2 | 0.0022 | 0.0037 | 0.0064 | 0.0094 | 0.0139 | 0.0184 | 60% |
| Hf–Mo | 2.902 | 2 | 0.0024 | 0.0045 | 0.0081 | 0.0119 | 0.0176 | 0.0234 | 53% |
| Hf–Mo | 2.944 | 2 | 0.0027 | 0.0055 | 0.0101 | 0.0149 | 0.0222 | 0.0295 | 40% |
| Hf–Mo | 3.043 | 2 | 0.0018 | 0.0026 | 0.0043 | 0.0062 | 0.0091 | 0.0121 | 46% |
| Hf–Mo | 3.045 | 2 | 0.0018 | 0.0026 | 0.0044 | 0.0063 | 0.0093 | 0.0123 | 44% |
| Hf–Mo | 3.045 | 2 | 0.0018 | 0.0026 | 0.0043 | 0.0062 | 0.0091 | 0.0121 | 43% |
| Hf–Mo | 3.049 | 2 | 0.0018 | 0.0027 | 0.0044 | 0.0064 | 0.0094 | 0.0125 | 41% |
| Hf–Mo | 3.054 | 2 | 0.0018 | 0.0027 | 0.0044 | 0.0064 | 0.0094 | 0.0125 | 44% |
| Hf–Mo | 3.056 | 2 | 0.0019 | 0.0027 | 0.0045 | 0.0065 | 0.0096 | 0.0127 | 44% |
| Hf–Mo | 3.066 | 2 | 0.0019 | 0.0028 | 0.0047 | 0.0067 | 0.0099 | 0.0131 | 39% |
| Hf–Mo | 3.077 | 2 | 0.0019 | 0.0027 | 0.0046 | 0.0066 | 0.0097 | 0.0129 | 42% |
| Hf–Mo | 3.078 | 2 | 0.0019 | 0.0029 | 0.0050 | 0.0072 | 0.0107 | 0.0142 | 44% |
| Hf–Mo | 3.087 | 2 | 0.0019 | 0.0027 | 0.0046 | 0.0066 | 0.0098 | 0.0130 | 41% |
| Hf–Mo | 3.089 | 2 | 0.0019 | 0.0028 | 0.0047 | 0.0067 | 0.0099 | 0.0132 | 40% |
| Hf–Mo | 3.099 | 2 | 0.0019 | 0.0028 | 0.0047 | 0.0067 | 0.0099 | 0.0131 | 42% |
| Hf–Hf | 2.884 | 2 | 0.0014 | 0.0019 | 0.0032 | 0.0046 | 0.0067 | 0.0089 | 60% |
| Hf–Hf | 2.951 | 1 | 0.0012 | 0.0016 | 0.0027 | 0.0038 | 0.0056 | 0.0074 | 59% |
| Hf–Hf | 3.056 | 2 | 0.0016 | 0.0024 | 0.0041 | 0.0060 | 0.0089 | 0.0118 | 55% |
| Hf–Hf | 3.057 | 1 | 0.0018 | 0.0031 | 0.0055 | 0.0081 | 0.0120 | 0.0160 | 57% |
| Hf–Hf | 3.086 | 2 | 0.0016 | 0.0025 | 0.0045 | 0.0065 | 0.0096 | 0.0128 | 47% |
| Hf–Hf | 3.100 | 2 | 0.0017 | 0.0028 | 0.0049 | 0.0072 | 0.0106 | 0.0141 | 43% |
| Hf–Hf | 3.137 | 1 | 0.0019 | 0.0032 | 0.0059 | 0.0086 | 0.0128 | 0.0170 | 49% |
| Hf–Hf | 3.282 | 2 | 0.0018 | 0.0030 | 0.0054 | 0.0079 | 0.0117 | 0.0156 | 37% |
| Hf–Hf | 3.288 | 2 | 0.0019 | 0.0032 | 0.0057 | 0.0084 | 0.0125 | 0.0166 | 35% |
| Hf–Hf | 3.299 | 2 | 0.0018 | 0.0031 | 0.0056 | 0.0082 | 0.0122 | 0.0162 | 35% |
| Hf–Hf | 3.307 | 2 | 0.0019 | 0.0032 | 0.0058 | 0.0086 | 0.0127 | 0.0169 | 38% |
| Hf–Hf | 3.319 | 2 | 0.0018 | 0.0031 | 0.0057 | 0.0083 | 0.0123 | 0.0164 | 34% |
| Hf–Hf | 3.331 | 2 | 0.0019 | 0.0033 | 0.0060 | 0.0087 | 0.0130 | 0.0173 | 38% |
| Hf–Hf | 3.401 | 2 | 0.0025 | 0.0057 | 0.0107 | 0.0159 | 0.0237 | 0.0315 | 6% |
| Hf–Hf | 3.408 | 2 | 0.0023 | 0.0051 | 0.0095 | 0.0141 | 0.0211 | 0.0280 | 6% |
| Hf–Hf | 3.479 | 2 | 0.0020 | 0.0038 | 0.0070 | 0.0103 | 0.0154 | 0.0204 | 22% |
| Hf–Hf | 3.529 | 2 | 0.0021 | 0.0039 | 0.0072 | 0.0106 | 0.0157 | 0.0209 | 15% |
| Hf–Hf | 3.532 | 2 | 0.0021 | 0.0041 | 0.0075 | 0.0111 | 0.0165 | 0.0220 | 21% |
| Hf–Hf | 3.617 | 2 | 0.0030 | 0.0079 | 0.0151 | 0.0225 | 0.0336 | 0.0447 | −14% |
| Hf–Hf | 3.644 | 2 | 0.0025 | 0.0060 | 0.0114 | 0.0169 | 0.0252 | 0.0336 | −3% |
| Hf–Hf | 3.672 | 2 | 0.0022 | 0.0045 | 0.0084 | 0.0125 | 0.0186 | 0.0247 | 15% |

Where a shell is narrow, a measurement sees its thermal σ² and the static variance of its lengths added together. By kind, and split at any gap of over 0.2 Å, these are:

| Pair | Contacts in the primitive cell | Mean length (Å) | Static variance (Å²) | Thermal σ² at 20 K (Å²) | At 300 K | Range of lengths (Å) | Range of σ² at 300 K |
| --- | --- | --- | --- | --- | --- | --- | --- |
| Ga–Mo | 2 | 2.667 | 0.0000 | 0.0019 | 0.0043 | 2.667 to 2.667 | 0.0043 to 0.0043 |
| Hf–Ga | 8 | 2.850 | 0.0052 | 0.0020 | 0.0061 | 2.771 to 2.952 | 0.0050 to 0.0079 |
| Mo–Mo | 6 | 2.668 | 0.0000 | 0.0018 | 0.0049 | 2.662 to 2.674 | 0.0048 to 0.0049 |
| Hf–Mo | 32 | 3.013 | 0.0100 | 0.0020 | 0.0076 | 2.771 to 3.099 | 0.0062 to 0.0149 |
| Hf–Hf | 39 | 3.323 | 0.0477 | 0.0020 | 0.0102 | 2.884 to 3.672 | 0.0038 to 0.0225 |

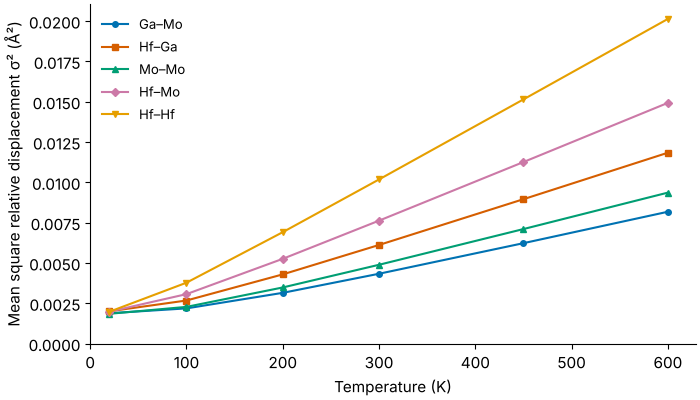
The mean σ² of each kind of near contact in F3. A stiff bond has a small value that rises slowly.

### Pair distribution

Every pair within 13.5 Å adds a Gaussian of variance σ² at its distance. With ρᵢⱼ(r) the pairs of two elements per Å and per atom, each counted from both of its atoms, ρ the atoms per Å³ and w an element's weight, G(r) = Σ wᵢ·wⱼ·ρᵢⱼ(r)/(⟨w⟩²·r) − 4πr·ρ. Here ρ = 1/19.506. For X-rays w is taken as the atomic number, and for neutrons it is the natural element's scattering length in pymatgen's table. At 300 K, in 1/Å²:

| r (Å) | X-rays | neutrons |
| --- | --- | --- |
| 1.20 | −0.77 | −0.77 |
| 1.30 | −0.84 | −0.84 |
| 1.40 | −0.90 | −0.90 |
| 1.50 | −0.97 | −0.97 |
| 1.60 | −1.03 | −1.03 |
| 1.70 | −1.10 | −1.10 |
| 1.80 | −1.16 | −1.16 |
| 1.90 | −1.22 | −1.22 |
| 2.00 | −1.29 | −1.29 |
| 2.10 | −1.35 | −1.35 |
| 2.20 | −1.42 | −1.42 |
| 2.30 | −1.48 | −1.48 |
| 2.40 | −1.55 | −1.54 |
| 2.50 | −1.53 | −1.47 |
| 2.60 | −0.73 | −0.03 |
| 2.70 | 0.50 | 1.77 |
| 2.80 | 1.09 | 1.92 |
| 2.90 | 2.09 | 2.41 |
| 3.00 | 4.97 | 5.13 |
| 3.10 | 5.71 | 5.57 |
| 3.20 | 2.49 | 1.84 |
| 3.30 | 2.48 | 1.36 |
| 3.40 | 1.73 | 0.75 |
| 3.50 | 0.76 | 0.00 |
| 3.60 | −0.01 | −0.59 |
| 3.70 | −1.01 | −1.36 |
| 3.80 | −1.86 | −2.01 |
| 3.90 | −2.36 | −2.39 |
| 4.00 | −2.55 | −2.55 |
| 4.10 | −2.62 | −2.62 |
| 4.20 | −2.64 | −2.64 |
| 4.30 | −2.60 | −2.56 |
| 4.40 | −2.39 | −2.21 |
| 4.50 | −1.78 | −1.26 |
| 4.60 | −0.76 | 0.24 |
| 4.70 | 0.21 | 1.27 |
| 4.80 | 2.14 | 3.09 |
| 4.90 | 2.23 | 2.89 |
| 5.00 | 0.38 | 0.52 |
| 5.10 | 1.71 | 1.19 |
| 5.20 | 3.70 | 2.72 |
| 5.30 | 3.95 | 3.24 |
| 5.40 | 1.43 | 1.02 |
| 5.50 | −1.73 | −1.95 |
| 5.60 | −2.54 | −2.57 |
| 5.70 | −2.37 | −2.01 |
| 5.80 | −1.74 | −1.14 |
| 5.90 | −1.10 | −0.68 |
| 6.00 | 0.19 | 0.21 |
| 6.10 | 2.91 | 2.48 |
| 6.20 | 4.30 | 3.47 |
| 6.30 | 3.19 | 2.12 |
| 6.40 | 1.35 | 0.46 |
| 6.50 | −0.70 | −1.20 |
| 6.60 | −2.41 | −2.63 |
| 6.70 | −3.27 | −3.30 |
| 6.80 | −3.44 | −3.23 |
| 6.90 | −3.20 | −2.55 |
| 7.00 | −1.91 | −0.65 |
| 7.10 | 0.36 | 1.93 |
| 7.20 | 2.01 | 3.19 |
| 7.30 | 1.57 | 2.01 |
| 7.40 | 0.90 | 0.74 |
| 7.50 | 0.29 | −0.13 |
| 7.60 | −0.77 | −1.29 |
| 7.70 | −1.47 | −1.90 |
| 7.80 | −1.35 | −1.57 |
| 7.90 | −0.82 | −0.59 |
| 8.00 | 0.66 | 1.20 |

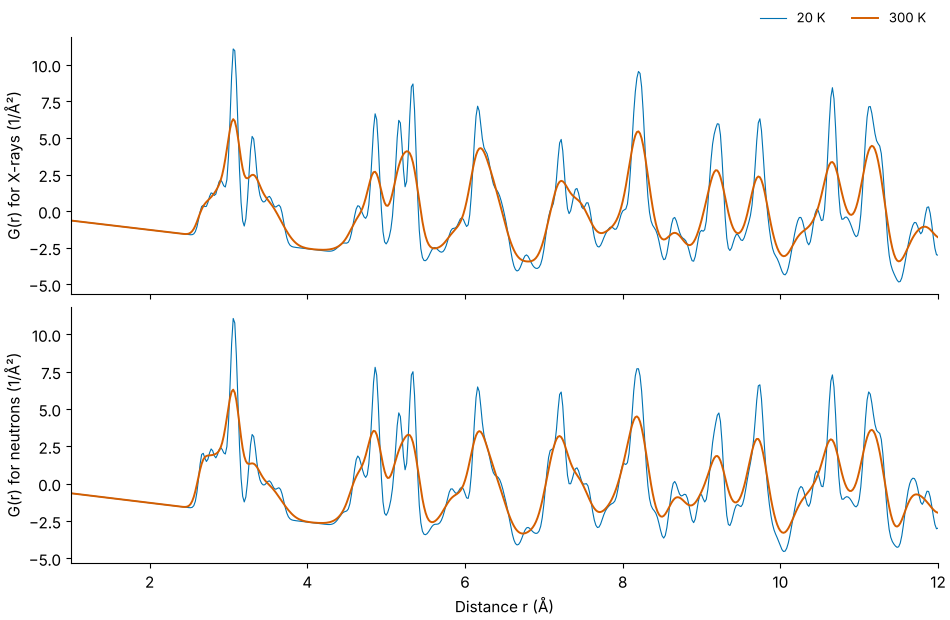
The reduced pair distribution function of F3 at 20 and 300 K, weighted for X-rays and for neutrons. The peaks' widths come from harmonic vibration alone, with no instrument's blur.

### Kinetic energies and isotopes

An atom's kinetic energy K is half of its share of every mode's energy, and its mean force constant is its mass times its mean square angular frequency. K exceeds the classical 3kT/2 by an amount that, when hot, goes as the force constant over the mass, so among one element's sites the stiffest draws the heavy isotopes most. Modes too soft to count elsewhere are given their classical energy here. For a nominal isotope one unit heavier than the element's mean mass m, whether or not it has one, ln β = (K/kT − 3/2)/(m + 1), to first order in the mass. For the first site below at 300 K that is (41.699/25.852 − 1.5)/(69.72 + 1) = 1.60×10⁻³. Between two phases at equilibrium the difference of their 1000 ln β is the vibrational part of the fractionation, per thousand. In the heaviest elements the nucleus's size matters more.

| Element | Atoms | Nearest neighbour (Å) | K at 20 K (meV) | K at 300 K | K at 600 K | Force constant (N/m) | 1000 ln β at 300 K | At 600 K |
| --- | --- | --- | --- | --- | --- | --- | --- | --- |
| Ga | 1 | 2.667 | 17.868 | 41.699 | 79.037 | 164 | 1.60 | 0.40 |
| Mo | 2 | 2.662 | 16.181 | 41.137 | 78.748 | 182 | 0.94 | 0.24 |
| Mo | 1 | 2.664 | 16.080 | 41.109 | 78.734 | 180 | 0.93 | 0.23 |
| Mo | 1 | 2.667 | 13.041 | 40.437 | 78.393 | 128 | 0.66 | 0.17 |
| Hf | 2 | 2.944 | 9.578 | 39.617 | 77.977 | 119 | 0.18 | 0.05 |
| Hf | 2 | 2.881 | 9.740 | 39.657 | 77.998 | 125 | 0.19 | 0.05 |
| Hf | 2 | 2.884 | 10.253 | 39.790 | 78.065 | 144 | 0.22 | 0.05 |
| Hf | 2 | 2.771 | 9.549 | 39.664 | 78.001 | 126 | 0.19 | 0.05 |

## Limits

The motion is harmonic, so the peaks are symmetric. These values have no error bar of their own.
